# Local structure and the atoms' vibrations: Sr3V5F26, polymorph S7

The nominal charges in Sr3V5F26 are Sr +2, V +4 and F -1.

The phonons here are calculated in the learned interatomic potential that was used for the structure search.

Total scattering and X-ray absorption fine structure see distances between atoms, blurred by vibration. Neighbours tend to move together, so the blur is less than their separate motions would give. For two atoms joined by the unit vector d, the mean square relative displacement is σ² = d·U₁·d + d·U₂·d − 2⟨(d·u₁)(d·u₂)⟩, where U is an atom's own mean square displacement and the last term is summed over all the phonons with their phases.

## Polymorph S7

The phonons are the learned potential's, from a supercell of 408 atoms and a mesh of 12×8×6 wave vectors. Distances are those of its static structure, with no thermal expansion.

### Near contacts

Each row is a set of contacts that symmetry makes equal, in the first shell of its two elements. Two elements are listed if their shortest distance is within 1.25 times the larger of their nearest-neighbour distances. A shell ends at the widest gap in their distances that begins within 1.35 times the shortest. σ² is in Å². The last column is the share of the two atoms' separate motion at 300 K that their moving together removes.

| Pair | Length (Å) | In the primitive cell | σ² at 20 K | σ² at 100 K | σ² at 200 K | σ² at 300 K | σ² at 450 K | σ² at 600 K | Correlation |
| --- | --- | --- | --- | --- | --- | --- | --- | --- | --- |
| V–F | 1.699 | 1 | 0.0016 | 0.0016 | 0.0017 | 0.0018 | 0.0021 | 0.0024 | 94% |
| V–F | 1.715 | 1 | 0.0016 | 0.0016 | 0.0017 | 0.0017 | 0.0020 | 0.0023 | 96% |
| V–F | 1.748 | 1 | 0.0018 | 0.0018 | 0.0019 | 0.0021 | 0.0025 | 0.0029 | 95% |
| V–F | 1.763 | 1 | 0.0019 | 0.0019 | 0.0020 | 0.0021 | 0.0025 | 0.0030 | 93% |
| V–F | 1.766 | 1 | 0.0019 | 0.0019 | 0.0021 | 0.0023 | 0.0028 | 0.0034 | 93% |
| V–F | 1.778 | 1 | 0.0019 | 0.0020 | 0.0023 | 0.0026 | 0.0032 | 0.0039 | 94% |
| V–F | 1.779 | 1 | 0.0019 | 0.0020 | 0.0021 | 0.0023 | 0.0027 | 0.0033 | 92% |
| V–F | 1.788 | 1 | 0.0020 | 0.0020 | 0.0021 | 0.0023 | 0.0028 | 0.0034 | 94% |
| V–F | 1.791 | 1 | 0.0019 | 0.0019 | 0.0020 | 0.0022 | 0.0026 | 0.0031 | 92% |
| V–F | 1.794 | 1 | 0.0019 | 0.0020 | 0.0020 | 0.0022 | 0.0027 | 0.0033 | 93% |
| V–F | 1.803 | 1 | 0.0021 | 0.0022 | 0.0024 | 0.0027 | 0.0034 | 0.0042 | 92% |
| V–F | 1.809 | 1 | 0.0020 | 0.0021 | 0.0022 | 0.0024 | 0.0030 | 0.0036 | 91% |
| V–F | 1.810 | 1 | 0.0020 | 0.0020 | 0.0021 | 0.0023 | 0.0028 | 0.0034 | 94% |
| V–F | 1.810 | 1 | 0.0020 | 0.0020 | 0.0021 | 0.0022 | 0.0027 | 0.0033 | 91% |
| V–F | 1.811 | 1 | 0.0020 | 0.0020 | 0.0021 | 0.0023 | 0.0027 | 0.0033 | 94% |
| V–F | 1.813 | 1 | 0.0019 | 0.0020 | 0.0021 | 0.0023 | 0.0027 | 0.0033 | 93% |
| V–F | 1.836 | 1 | 0.0021 | 0.0021 | 0.0022 | 0.0024 | 0.0030 | 0.0036 | 93% |
| V–F | 1.846 | 1 | 0.0021 | 0.0021 | 0.0022 | 0.0025 | 0.0031 | 0.0037 | 93% |
| V–F | 1.862 | 1 | 0.0023 | 0.0024 | 0.0027 | 0.0032 | 0.0041 | 0.0051 | 89% |
| V–F | 1.864 | 1 | 0.0024 | 0.0025 | 0.0028 | 0.0033 | 0.0042 | 0.0052 | 89% |
| V–F | 1.889 | 1 | 0.0023 | 0.0024 | 0.0027 | 0.0031 | 0.0039 | 0.0049 | 88% |
| V–F | 1.894 | 1 | 0.0024 | 0.0025 | 0.0028 | 0.0033 | 0.0042 | 0.0053 | 88% |
| V–F | 1.918 | 1 | 0.0025 | 0.0026 | 0.0029 | 0.0033 | 0.0043 | 0.0054 | 89% |
| V–F | 1.943 | 1 | 0.0027 | 0.0028 | 0.0033 | 0.0039 | 0.0052 | 0.0066 | 90% |
| V–F | 1.949 | 1 | 0.0026 | 0.0027 | 0.0032 | 0.0039 | 0.0051 | 0.0065 | 84% |
| V–F | 1.950 | 1 | 0.0026 | 0.0029 | 0.0035 | 0.0043 | 0.0057 | 0.0073 | 88% |
| V–F | 1.957 | 1 | 0.0028 | 0.0031 | 0.0037 | 0.0046 | 0.0062 | 0.0079 | 85% |
| V–F | 1.989 | 1 | 0.0030 | 0.0032 | 0.0038 | 0.0048 | 0.0064 | 0.0082 | 83% |
| V–F | 1.999 | 1 | 0.0029 | 0.0032 | 0.0039 | 0.0049 | 0.0067 | 0.0086 | 83% |
| V–F | 2.004 | 1 | 0.0029 | 0.0031 | 0.0039 | 0.0048 | 0.0065 | 0.0084 | 83% |
| Sr–F | 2.366 | 1 | 0.0034 | 0.0038 | 0.0049 | 0.0065 | 0.0091 | 0.0118 | 86% |
| Sr–F | 2.376 | 1 | 0.0033 | 0.0038 | 0.0051 | 0.0068 | 0.0096 | 0.0125 | 88% |
| Sr–F | 2.413 | 1 | 0.0036 | 0.0042 | 0.0060 | 0.0081 | 0.0115 | 0.0151 | 80% |
| Sr–F | 2.415 | 1 | 0.0038 | 0.0046 | 0.0065 | 0.0089 | 0.0127 | 0.0166 | 76% |
| Sr–F | 2.422 | 1 | 0.0034 | 0.0042 | 0.0060 | 0.0082 | 0.0116 | 0.0152 | 84% |
| Sr–F | 2.442 | 1 | 0.0040 | 0.0048 | 0.0069 | 0.0094 | 0.0135 | 0.0176 | 81% |
| Sr–F | 2.454 | 1 | 0.0039 | 0.0049 | 0.0072 | 0.0100 | 0.0143 | 0.0187 | 88% |
| Sr–F | 2.477 | 1 | 0.0043 | 0.0052 | 0.0075 | 0.0102 | 0.0147 | 0.0192 | 76% |
| Sr–F | 2.483 | 1 | 0.0041 | 0.0051 | 0.0074 | 0.0101 | 0.0145 | 0.0190 | 69% |
| Sr–F | 2.510 | 1 | 0.0040 | 0.0059 | 0.0094 | 0.0133 | 0.0193 | 0.0254 | 65% |
| Sr–F | 2.518 | 1 | 0.0041 | 0.0056 | 0.0087 | 0.0122 | 0.0176 | 0.0231 | 62% |
| Sr–F | 2.526 | 1 | 0.0046 | 0.0064 | 0.0102 | 0.0143 | 0.0208 | 0.0274 | 65% |
| Sr–F | 2.536 | 1 | 0.0048 | 0.0059 | 0.0088 | 0.0122 | 0.0177 | 0.0232 | 63% |
| Sr–F | 2.539 | 1 | 0.0042 | 0.0060 | 0.0096 | 0.0136 | 0.0197 | 0.0260 | 57% |
| Sr–F | 2.553 | 1 | 0.0044 | 0.0063 | 0.0101 | 0.0143 | 0.0208 | 0.0274 | 60% |
| Sr–F | 2.575 | 1 | 0.0050 | 0.0073 | 0.0118 | 0.0168 | 0.0246 | 0.0324 | 66% |
| Sr–F | 2.576 | 1 | 0.0049 | 0.0062 | 0.0094 | 0.0131 | 0.0189 | 0.0249 | 61% |
| Sr–F | 2.583 | 1 | 0.0053 | 0.0089 | 0.0151 | 0.0217 | 0.0319 | 0.0423 | 62% |
| Sr–F | 2.599 | 1 | 0.0053 | 0.0074 | 0.0117 | 0.0166 | 0.0242 | 0.0319 | 52% |
| Sr–F | 2.645 | 1 | 0.0056 | 0.0085 | 0.0140 | 0.0201 | 0.0294 | 0.0389 | 49% |
| Sr–F | 2.714 | 1 | 0.0085 | 0.0166 | 0.0299 | 0.0438 | 0.0651 | 0.0864 | 33% |
| Sr–F | 2.802 | 1 | 0.0075 | 0.0164 | 0.0301 | 0.0442 | 0.0657 | 0.0873 | 24% |
| Sr–F | 2.807 | 1 | 0.0132 | 0.0323 | 0.0611 | 0.0906 | 0.1351 | 0.1798 | 0% |
| Sr–F | 2.816 | 1 | 0.0084 | 0.0165 | 0.0296 | 0.0434 | 0.0644 | 0.0855 | 30% |
| Sr–F | 2.834 | 1 | 0.0076 | 0.0142 | 0.0251 | 0.0367 | 0.0544 | 0.0721 | 15% |

Where a shell is narrow, a measurement sees its thermal σ² and the static variance of its lengths added together. By kind, and split at any gap of over 0.2 Å, these are:

| Pair | Contacts in the primitive cell | Mean length (Å) | Static variance (Å²) | Thermal σ² at 20 K (Å²) | At 300 K | Range of lengths (Å) | Range of σ² at 300 K |
| --- | --- | --- | --- | --- | --- | --- | --- |
| V–F | 30 | 1.846 | 0.0070 | 0.0022 | 0.0029 | 1.699 to 2.004 | 0.0017 to 0.0049 |
| Sr–F | 25 | 2.559 | 0.0189 | 0.0052 | 0.0202 | 2.366 to 2.834 | 0.0065 to 0.0906 |

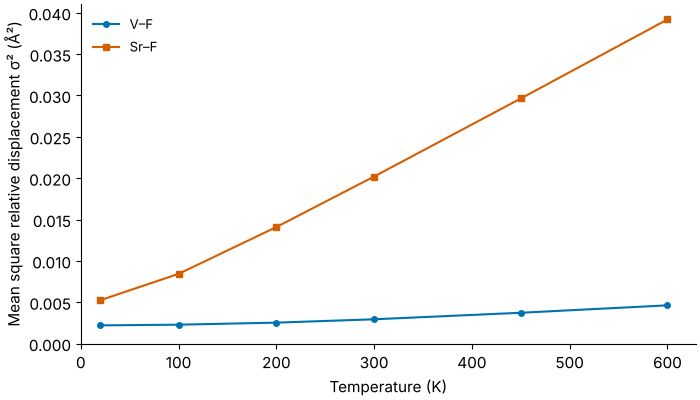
The mean σ² of each kind of near contact in S7. A stiff bond has a small value that rises slowly.

### Pair distribution

Every pair within 13.5 Å adds a Gaussian of variance σ² at its distance. With ρᵢⱼ(r) the pairs of two elements per Å and per atom, each counted from both of its atoms, ρ the atoms per Å³ and w an element's weight, G(r) = Σ wᵢ·wⱼ·ρᵢⱼ(r)/(⟨w⟩²·r) − 4πr·ρ. Here ρ = 1/13.730. For X-rays w is taken as the atomic number, and for neutrons it is the natural element's scattering length in pymatgen's table. That length is negative for V, whose pairs with the other elements give negative peaks. At 300 K, in 1/Å²:

| r (Å) | X-rays | neutrons |
| --- | --- | --- |
| 1.20 | −1.10 | −1.10 |
| 1.30 | −1.19 | −1.19 |
| 1.40 | −1.28 | −1.28 |
| 1.50 | −1.37 | −1.37 |
| 1.60 | −1.43 | −1.47 |
| 1.70 | 0.12 | −1.69 |
| 1.80 | 3.19 | −2.04 |
| 1.90 | 0.90 | −1.95 |
| 2.00 | −0.49 | −1.94 |
| 2.10 | −1.67 | −1.92 |
| 2.20 | −1.82 | −1.81 |
| 2.30 | −0.91 | −0.68 |
| 2.40 | 0.97 | 2.30 |
| 2.50 | 2.11 | 5.39 |
| 2.60 | 1.67 | 5.79 |
| 2.70 | 0.39 | 3.86 |
| 2.80 | −0.69 | 1.79 |
| 2.90 | −1.31 | 0.49 |
| 3.00 | −1.66 | −0.21 |
| 3.10 | −1.86 | −0.66 |
| 3.20 | −1.92 | −0.98 |
| 3.30 | −1.81 | −1.17 |
| 3.40 | −1.55 | −1.06 |
| 3.50 | −1.09 | −0.57 |
| 3.60 | −0.55 | −0.83 |
| 3.70 | 0.48 | −0.51 |
| 3.80 | 1.46 | −0.44 |
| 3.90 | 1.56 | −1.15 |
| 4.00 | 1.59 | −1.35 |
| 4.10 | 1.90 | −1.27 |
| 4.20 | 1.94 | −1.11 |
| 4.30 | 1.40 | −0.89 |
| 4.40 | 0.65 | −0.56 |
| 4.50 | 0.24 | −0.15 |
| 4.60 | 0.06 | 0.23 |
| 4.70 | −0.04 | 0.57 |
| 4.80 | 0.03 | 0.99 |
| 4.90 | 0.19 | 1.50 |
| 5.00 | 0.22 | 1.86 |
| 5.10 | 0.04 | 1.89 |
| 5.20 | −0.18 | 1.61 |
| 5.30 | −0.30 | 1.18 |
| 5.40 | −0.33 | 0.72 |
| 5.50 | −0.37 | 0.29 |
| 5.60 | −0.34 | −0.08 |
| 5.70 | −0.33 | −0.36 |
| 5.80 | −0.30 | −0.54 |
| 5.90 | −0.18 | −0.64 |
| 6.00 | −0.04 | −0.71 |
| 6.10 | 0.03 | −0.77 |
| 6.20 | −0.05 | −0.90 |
| 6.30 | −0.21 | −1.07 |
| 6.40 | −0.35 | −1.20 |
| 6.50 | −0.50 | −1.22 |
| 6.60 | −0.70 | −1.13 |
| 6.70 | −0.82 | −0.86 |
| 6.80 | −0.78 | −0.44 |
| 6.90 | −0.62 | 0.05 |
| 7.00 | −0.38 | 0.51 |
| 7.10 | −0.04 | 0.89 |
| 7.20 | 0.34 | 1.17 |
| 7.30 | 0.64 | 1.33 |
| 7.40 | 0.82 | 1.36 |
| 7.50 | 0.89 | 1.26 |
| 7.60 | 0.87 | 1.08 |
| 7.70 | 0.86 | 0.88 |
| 7.80 | 0.92 | 0.64 |
| 7.90 | 0.87 | 0.33 |
| 8.00 | 0.49 | −0.02 |

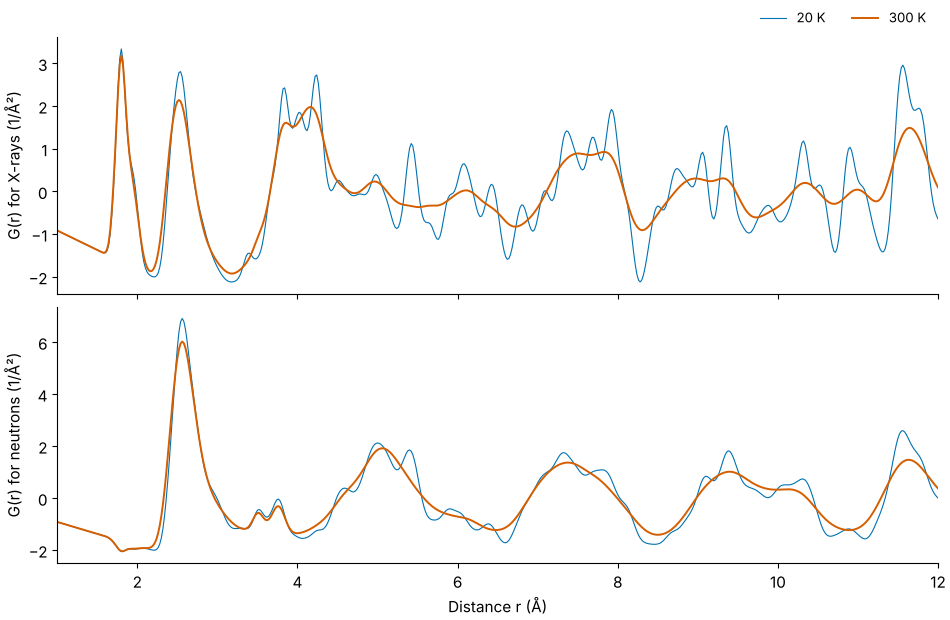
The reduced pair distribution function of S7 at 20 and 300 K, weighted for X-rays and for neutrons. The peaks' widths come from harmonic vibration alone, with no instrument's blur.

### Kinetic energies and isotopes

An atom's kinetic energy K is half of its share of every mode's energy, and its mean force constant is its mass times its mean square angular frequency. K exceeds the classical 3kT/2 by an amount that, when hot, goes as the force constant over the mass, so among one element's sites the stiffest draws the heavy isotopes most. Modes too soft to count elsewhere are given their classical energy here. For a nominal isotope one unit heavier than the element's mean mass m, whether or not it has one, ln β = (K/kT − 3/2)/(m + 1), to first order in the mass. For the first site below at 300 K that is (46.805/25.852 − 1.5)/(19.00 + 1) = 15.53×10⁻³. Between two phases at equilibrium the difference of their 1000 ln β is the vibrational part of the fractionation, per thousand. In the heaviest elements the nucleus's size matters more.

| Element | Atoms | Nearest neighbour (Å) | K at 20 K (meV) | K at 300 K | K at 600 K | Force constant (N/m) | 1000 ln β at 300 K | At 600 K |
| --- | --- | --- | --- | --- | --- | --- | --- | --- |
| F | 1 | 1.918 | 28.643 | 46.805 | 81.773 | 129 | 15.53 | 4.08 |
| F | 1 | 1.862 | 27.535 | 46.761 | 81.795 | 131 | 15.44 | 4.10 |
| F | 1 | 1.810 | 27.469 | 47.355 | 82.186 | 144 | 16.59 | 4.48 |
| F | 1 | 1.699 | 30.744 | 50.136 | 83.931 | 201 | 21.97 | 6.16 |
| F | 1 | 1.811 | 28.384 | 47.731 | 82.391 | 150 | 17.32 | 4.68 |
| F | 1 | 1.943 | 29.937 | 47.592 | 82.206 | 143 | 17.05 | 4.50 |
| F | 1 | 1.810 | 29.456 | 48.094 | 82.576 | 156 | 18.02 | 4.85 |
| F | 1 | 1.889 | 28.905 | 47.637 | 82.284 | 146 | 17.14 | 4.57 |
| F | 1 | 1.766 | 29.663 | 48.469 | 82.823 | 164 | 18.75 | 5.09 |
| F | 1 | 1.803 | 28.387 | 47.716 | 82.364 | 149 | 17.29 | 4.65 |
| F | 1 | 1.715 | 28.662 | 49.352 | 83.476 | 187 | 20.45 | 5.73 |
| F | 1 | 1.809 | 28.482 | 47.701 | 82.362 | 149 | 17.26 | 4.65 |
| F | 1 | 1.957 | 29.062 | 47.305 | 82.067 | 139 | 16.49 | 4.36 |
| F | 1 | 1.949 | 29.897 | 48.147 | 82.554 | 154 | 18.12 | 4.83 |
| F | 1 | 1.791 | 28.641 | 47.953 | 82.531 | 155 | 17.75 | 4.81 |
| F | 1 | 1.846 | 28.993 | 47.718 | 82.335 | 148 | 17.29 | 4.62 |
| F | 1 | 1.748 | 29.313 | 48.672 | 82.982 | 169 | 19.14 | 5.25 |
| F | 1 | 1.894 | 29.284 | 47.150 | 81.964 | 135 | 16.19 | 4.26 |
| F | 1 | 1.864 | 29.053 | 47.077 | 81.937 | 135 | 16.05 | 4.24 |
| F | 1 | 1.836 | 27.981 | 47.372 | 82.163 | 142 | 16.62 | 4.46 |
| F | 1 | 1.813 | 29.066 | 48.168 | 82.641 | 158 | 18.16 | 4.92 |
| F | 1 | 1.763 | 29.469 | 48.356 | 82.765 | 162 | 18.53 | 5.04 |
| F | 1 | 1.794 | 28.395 | 47.816 | 82.450 | 152 | 17.48 | 4.73 |
| F | 1 | 1.778 | 27.896 | 47.947 | 82.540 | 155 | 17.74 | 4.82 |
| F | 1 | 1.788 | 29.270 | 48.282 | 82.701 | 160 | 18.38 | 4.98 |
| F | 1 | 1.779 | 28.506 | 47.879 | 82.483 | 153 | 17.60 | 4.76 |
| V | 1 | 1.748 | 35.313 | 51.847 | 84.715 | 599 | 9.73 | 2.67 |
| V | 1 | 1.763 | 35.170 | 51.644 | 84.589 | 588 | 9.58 | 2.62 |
| V | 1 | 1.699 | 35.331 | 51.943 | 84.806 | 608 | 9.80 | 2.70 |
| V | 1 | 1.766 | 35.701 | 51.978 | 84.766 | 602 | 9.83 | 2.68 |
| V | 1 | 1.715 | 34.448 | 51.331 | 84.445 | 577 | 9.35 | 2.57 |
| Sr | 1 | 2.413 | 10.802 | 40.038 | 78.197 | 90 | 0.55 | 0.14 |
| Sr | 1 | 2.366 | 12.085 | 40.479 | 78.424 | 121 | 0.74 | 0.19 |
| Sr | 1 | 2.415 | 11.784 | 40.267 | 78.313 | 106 | 0.65 | 0.17 |

## Limits

As a test, six supercells were drawn from the harmonic phonons' own distribution of displacements, with zero-point motion. This is the rms force that the harmonic constants miss in them, as a share of the whole, at the first of 100, 300 and 600 K where it passes 40%. A large share need not shift an element's mean frequency much.

| T (K) | All atoms of S7 | F | V | Sr |
| --- | --- | --- | --- | --- |
| 300 | 37% | 41% | 31% | 50% |
| 600 | 58% | 60% | 44% | 80% |

The motion is harmonic, so the peaks are symmetric. These values have no error bar of their own. With the force constants interpolated between the supercell's own wave vectors, S7 has imaginary modes down to 0.40i THz, which are left out of any sum that meets them. At q = (1/2, 1/2, 1/2) in the conventional cell's reciprocal axes, interpolation gives 0.40i THz, and a supercell that holds that wave vector gives 0.40i THz. So the structure may distort when cold, and values that hang on the lowest modes are unsure. The potential has no spins, so magnetic order, its heat capacity and its coupling to the lattice are left out. In S7 58% of the rms force at 600 K isn't harmonic, so its values at that temperature and above are rough. For Sr in S7 50% of the rms force isn't harmonic at 300 K, so that element's motion is rough from there. No separate long-range electric term is added to the phonons, so the splitting of longitudinal from transverse optical modes is missing at Γ and rough near it.
